# The search for the structures of TaTlRuO5

The nominal charges in TaTlRuO5 are Ta +5, Tl +1, Ru +4 and O -2. A search relaxed 34347 starts, in cells of up to 64 atoms, and found 3426 distinct states, numbered from the lowest. These energies come from a learned interatomic potential, not from DFT, and are for static structures at zero pressure. They are in meV per atom above the lowest state. A structure is given by its space group, its conventional cell in Å and degrees, and one atom of each site, with its Wyckoff position and fractional coordinates. Wave vectors and meshes refer to the primitive cell that was calculated, which isn't always the one printed. An atom's neighbours are those within 1.2 times the distance of its nearest, with each distance scaled by the two atoms' covalent radii, and any within the sum of those radii.

## The course of the search

Of the states, 2 lie within 5 meV/atom of the lowest, 12 within 10, 169 within 25, 677 within 50 and 1756 within 100. After the first search, 3 more lineages each began from starts of their own, and then all were merged. Before the merger the first search ended at 0.0 meV/atom, and the others at +23.4, 0.0 and +8.9. No start reached the lowest state directly: it came from changing or reordering another. Within 50 meV/atom of it, starts reached 671 states, 379 of them only once and 39 twice. By the Chao1 estimate about 1791 more in that range were missed.

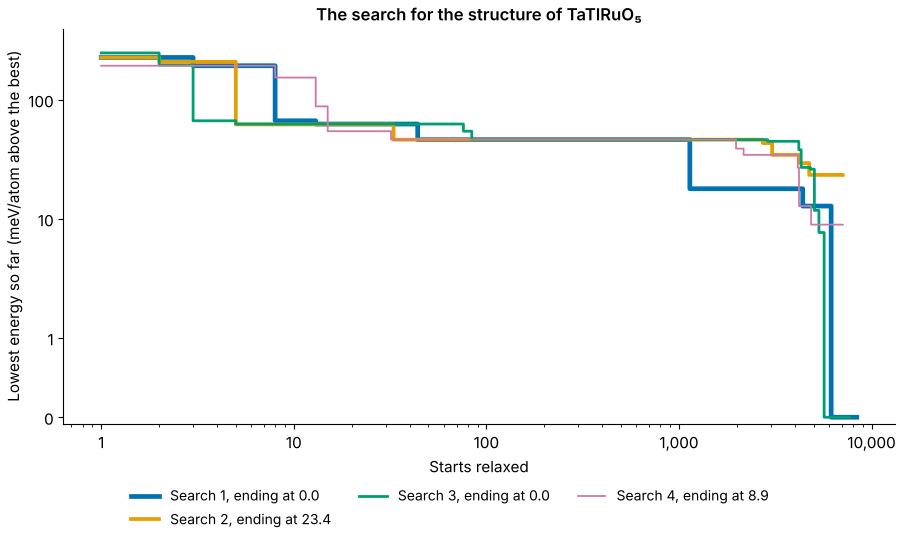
The lowest energy against the number of starts in 4 independent searches, which ended at 0.0, 23.4, 0.0 and 8.9 meV/atom above the lowest state. They were then merged, and 3,960 more starts, not shown, found nothing lower. The energy axis is linear up to 1 meV/atom and logarithmic above.

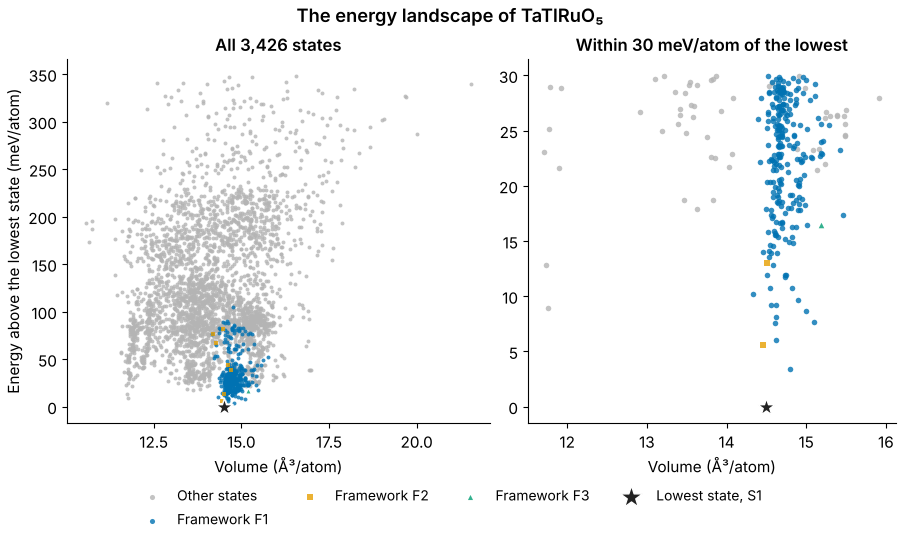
The energy and volume of the 3,426 states that the search relaxed fully, of which 300 lie within 30 meV/atom of the lowest. The lowest, S1, has space group P-1 and 14.49 Å³/atom. Only the lower starts were followed to the end, so high states are under-counted. A framework's colour marks any state that loosely matches its geometry, in a cell of any size.

## The low-lying structures

S1, with 16 atoms in the cell that was calculated:
P-1; a 6.020, b 6.193, c 7.249, α 70.3, β 66.9, γ 75.5
Ta 2i 0.027 0.673 0.620
Tl 2i 0.282 0.841 0.031
Ru 2i 0.545 0.689 0.572
O 2i 0.699 0.644 0.792
O 2i 0.099 0.334 0.621
O 2i 0.797 0.347 0.211
O 2i 0.382 0.651 0.387
O 1b 0.000 0.000 0.500
O 1f 0.500 0.000 0.500
Ta has 6 O at 1.87–2.17 Å; Tl has 5 O at 2.64–2.83 Å; Ru has 6 O at 1.79–2.05 Å.
Volume 14.49 Å³/atom. Energy 0.0 meV/atom.
By those neighbours, the Ta polyhedra share corners and edges with one another and form chains; the Tl polyhedra share edges with one another and form isolated groups; the Ru polyhedra share corners and edges with one another and form chains. All the bonds between cations and anions together form a three-dimensional network.

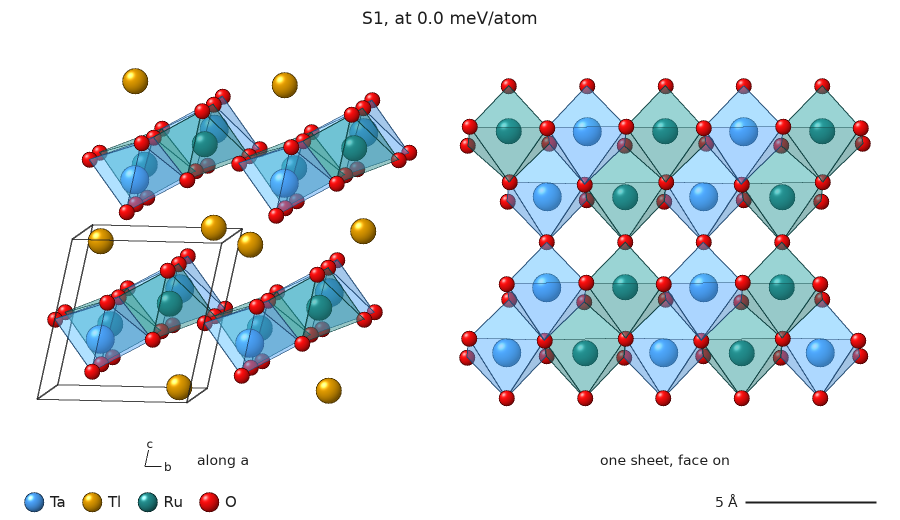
S1, at 0.0 meV/atom, seen along a (left) and as one sheet, face on (right), with its conventional cell outlined. Polyhedra are drawn round Ta and Ru, and the bonds of Tl are left out.

S2, with 32 atoms in the cell that was calculated:
P-1; a 6.008, b 6.209, c 13.238, α 91.1, β 97.4, γ 104.4
Ta 2i 0.668 0.605 0.696
Ta 2i 0.563 0.036 0.811
Tl 2i 0.792 0.652 0.986
Tl 2i 0.179 0.814 0.486
Ru 2i 0.058 0.030 0.790
Ru 2i 0.181 0.600 0.720
O 2i 0.385 0.564 0.611
O 2i 0.749 0.941 0.696
O 2i 0.882 0.685 0.245
O 2i 0.492 0.694 0.814
O 2i 0.848 0.063 0.897
O 2i 0.893 0.567 0.613
O 2i 0.264 0.925 0.699
O 2i 0.377 0.680 0.246
O 2i 0.975 0.707 0.811
O 2i 0.348 0.075 0.896
Ta has 6 O at 1.87–2.18 Å; Tl has 5 O at 2.59–2.89 Å; Ru has 6 O at 1.80–2.06 Å.
Volume 14.80 Å³/atom. Energy +3.4 meV/atom.
By those neighbours, the Ta polyhedra share corners and edges with one another and form chains; the Tl polyhedra share edges with one another and form isolated groups; the Ru polyhedra share corners and edges with one another and form chains. All the bonds between cations and anions together form a three-dimensional network.

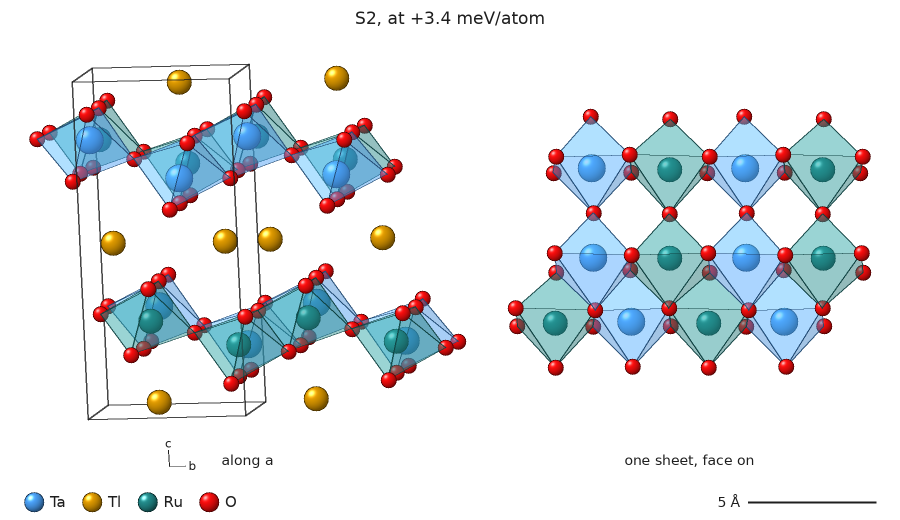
S2, at +3.4 meV/atom, seen along a (left) and as one sheet, face on (right), with its conventional cell outlined. Polyhedra are drawn round Ta and Ru, and the bonds of Tl are left out.

S3, with 64 atoms in the cell that was calculated:
P-1; a 7.540, b 9.687, c 13.479, α 78.0, β 74.0, γ 88.4
Ta 2i 0.159 0.488 0.315
Ta 2i 0.920 0.760 0.302
Ta 2i 0.340 0.012 0.185
Ta 2i 0.579 0.740 0.198
Tl 2i 0.534 0.324 0.497
Tl 2i 0.724 0.464 0.986
Tl 2i 0.224 0.964 0.487
Tl 2i 0.034 0.824 0.997
Ru 2i 0.820 0.496 0.215
Ru 2i 0.070 0.243 0.215
Ru 2i 0.679 0.004 0.285
Ru 2i 0.430 0.257 0.285
O 2i 0.740 0.642 0.102
O 2i 0.032 0.622 0.200
O 2i 0.631 0.381 0.752
O 2i 0.691 0.631 0.314
O 2i 0.014 0.613 0.395
O 2i 0.980 0.390 0.116
O 2i 0.277 0.379 0.195
O 2i 0.870 0.119 0.748
O 2i 0.943 0.368 0.317
O 2i 0.272 0.358 0.399
O 2i 0.227 0.141 0.101
O 2i 0.556 0.131 0.183
O 2i 0.124 0.878 0.749
O 2i 0.222 0.121 0.305
O 2i 0.519 0.110 0.384
O 2i 0.485 0.887 0.105
O 2i 0.809 0.868 0.186
O 2i 0.376 0.623 0.752
O 2i 0.467 0.878 0.300
O 2i 0.760 0.857 0.398
Ta has 6 O at 1.86–2.22 Å; Tl has 5 or 6 O at 2.56–3.17 Å; Ru has 6 O at 1.79–2.09 Å.
Volume 14.46 Å³/atom. Energy +5.5 meV/atom.
By those neighbours, the Ta polyhedra share corners and edges with one another and form chains; the Tl polyhedra share edges with one another and form isolated groups; the Ru polyhedra share corners and edges with one another and form chains. All the bonds between cations and anions together form a three-dimensional network.

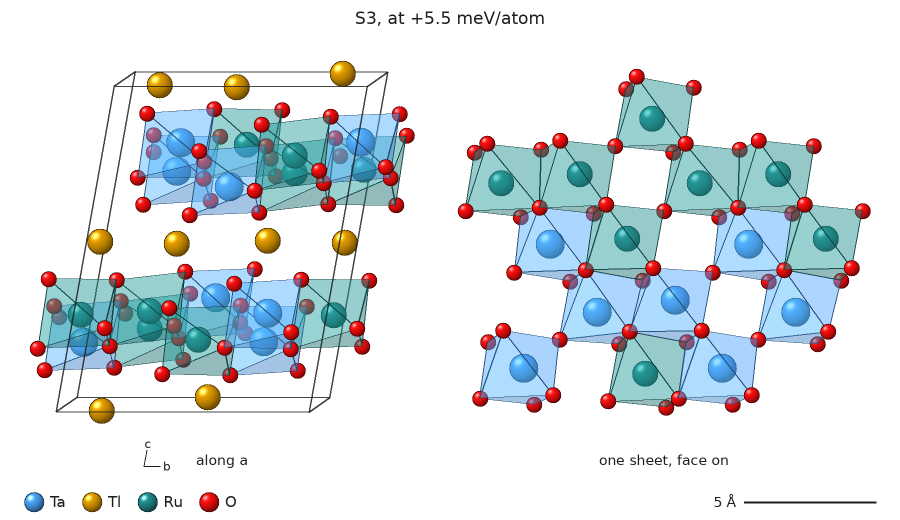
S3, at +5.5 meV/atom, seen along a (left) and as one sheet, face on (right), with its conventional cell outlined. Polyhedra are drawn round Ta and Ru, and the bonds of Tl are left out.

S4, with 32 atoms in the cell that was calculated:
P1; a 6.016, b 6.204, c 13.125, α 95.3, β 96.5, γ 104.4
Ta 0.841 0.990 0.941
Ta 0.741 0.438 0.055
Ta 0.069 0.553 0.441
Ta 0.964 0.003 0.558
Tl 0.769 0.864 0.256
Tl 0.610 0.347 0.763
Tl 0.193 0.647 0.736
Tl 0.360 0.173 0.249
Ru 0.225 0.444 0.034
Ru 0.346 0.001 0.961
Ru 0.455 0.995 0.536
Ru 0.579 0.554 0.466
O 0.556 0.953 0.854
O 0.914 0.333 0.938
O 0.517 0.275 0.501
O 0.655 0.103 0.058
O 0.019 0.503 0.143
O 0.054 0.939 0.854
O 0.425 0.320 0.941
O 0.019 0.278 0.501
O 0.139 0.120 0.055
O 0.515 0.490 0.140
O 0.288 0.722 0.998
O 0.249 0.046 0.645
O 0.779 0.715 0.996
O 0.745 0.053 0.643
O 0.782 0.500 0.355
O 0.143 0.890 0.440
O 0.891 0.663 0.561
O 0.292 0.500 0.359
O 0.662 0.876 0.444
O 0.373 0.675 0.557
Ta has 6 O at 1.85–2.20 Å; Tl has 4 or 5 O at 2.52–3.07 Å; Ru has 6 O at 1.79–2.06 Å.
Volume 14.62 Å³/atom. Energy +6.0 meV/atom.
By those neighbours, the Ta polyhedra share corners and edges with one another and form chains; the Tl polyhedra share edges with one another and form isolated groups; the Ru polyhedra share corners and edges with one another and form chains. All the bonds between cations and anions together form a three-dimensional network.

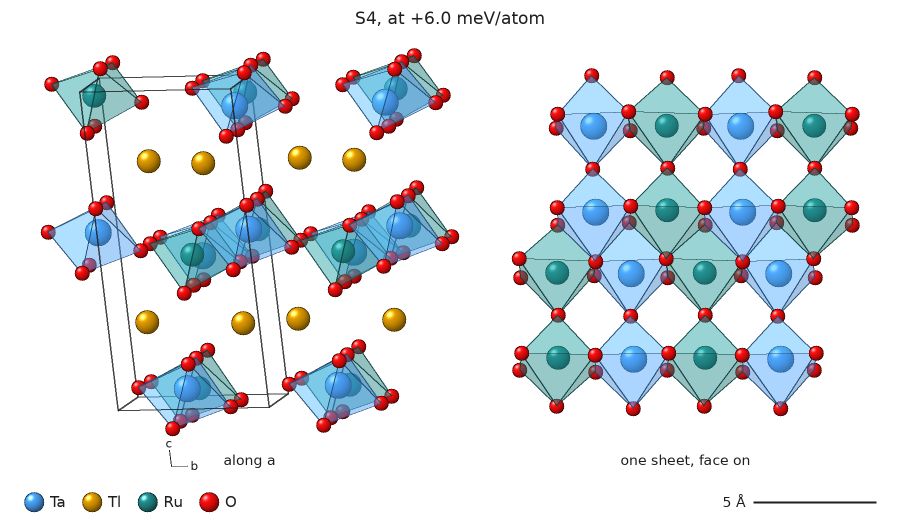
S4, at +6.0 meV/atom, seen along a (left) and as one sheet, face on (right), with its conventional cell outlined. Polyhedra are drawn round Ta and Ru, and the bonds of Tl are left out.

S5, with 64 atoms in the cell that was calculated:
P1; a 6.017, b 7.325, c 23.247, α 86.9, β 83.1, γ 66.8
Ta 0.212 0.777 0.836
Ta 0.072 0.462 0.923
Ta 0.436 0.035 0.585
Ta 0.295 0.721 0.673
Ta 0.699 0.285 0.336
Ta 0.557 0.961 0.422
Ta 0.952 0.534 0.086
Ta 0.810 0.211 0.172
Tl 0.536 0.230 0.717
Tl 0.764 0.011 0.962
Tl 0.971 0.267 0.791
Tl 0.743 0.486 0.546
Tl 0.997 0.736 0.295
Tl 0.257 0.509 0.464
Tl 0.252 0.986 0.045
Tl 0.512 0.759 0.213
Ru 0.723 0.751 0.832
Ru 0.548 0.504 0.927
Ru 0.960 0.993 0.582
Ru 0.785 0.746 0.676
Ru 0.220 0.242 0.332
Ru 0.034 0.004 0.426
Ru 0.475 0.491 0.082
Ru 0.289 0.253 0.176
O 0.877 0.948 0.844
O 0.196 0.697 0.921
O 0.900 0.299 0.913
O 0.561 0.548 0.841
O 0.001 0.497 0.004
O 0.514 0.498 0.004
O 0.072 0.546 0.838
O 0.403 0.297 0.918
O 0.714 0.701 0.917
O 0.367 0.951 0.841
O 0.105 0.199 0.590
O 0.435 0.951 0.671
O 0.140 0.546 0.668
O 0.794 0.796 0.591
O 0.253 0.749 0.754
O 0.754 0.749 0.754
O 0.312 0.800 0.587
O 0.630 0.549 0.664
O 0.947 0.949 0.667
O 0.608 0.198 0.595
O 0.362 0.448 0.344
O 0.684 0.201 0.421
O 0.385 0.798 0.417
O 0.048 0.049 0.341
O 0.507 0.998 0.504
O 0.995 0.998 0.504
O 0.570 0.045 0.337
O 0.893 0.797 0.414
O 0.207 0.197 0.417
O 0.869 0.449 0.341
O 0.616 0.698 0.095
O 0.939 0.450 0.171
O 0.640 0.047 0.167
O 0.302 0.298 0.091
O 0.755 0.248 0.254
O 0.255 0.248 0.254
O 0.825 0.294 0.088
O 0.147 0.047 0.165
O 0.461 0.447 0.167
O 0.123 0.697 0.091
Ta has 6 O at 1.87–2.19 Å; Tl has 5 O at 2.62–2.90 Å; Ru has 6 O at 1.79–2.06 Å.
Volume 14.61 Å³/atom. Energy +7.6 meV/atom.
By those neighbours, the Ta polyhedra share corners and edges with one another and form chains; the Tl polyhedra share edges with one another and form isolated groups; the Ru polyhedra share corners and edges with one another and form chains. All the bonds between cations and anions together form a three-dimensional network.

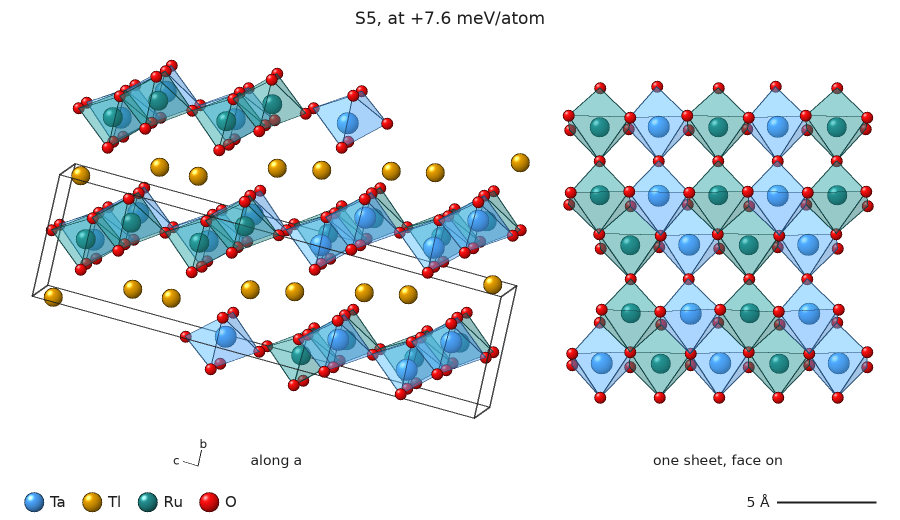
S5, at +7.6 meV/atom, seen along a (left) and as one sheet, face on (right), with its conventional cell outlined. Polyhedra are drawn round Ta and Ru, and the bonds of Tl are left out.

S6, with 16 atoms in the cell that was calculated:
P-1; a 5.996, b 6.227, c 7.225, α 67.8, β 81.4, γ 75.7
Ta 2i 0.425 0.245 0.609
Tl 2i 0.185 0.697 0.972
Ru 2i 0.077 0.740 0.432
O 2i 0.666 0.147 0.780
O 2i 0.345 0.581 0.616
O 1b 0.000 0.000 0.500
O 2i 0.163 0.148 0.777
O 2i 0.831 0.568 0.610
O 1f 0.500 0.000 0.500
Ta has 6 O at 1.88–2.16 Å; Tl has 5 O at 2.60–2.90 Å; Ru has 6 O at 1.80–2.06 Å.
Volume 15.10 Å³/atom. Energy +7.7 meV/atom.
By those neighbours, the Ta polyhedra share corners and edges with one another and form chains; the Tl polyhedra share edges with one another and form isolated groups; the Ru polyhedra share corners and edges with one another and form chains. All the bonds between cations and anions together form a three-dimensional network.

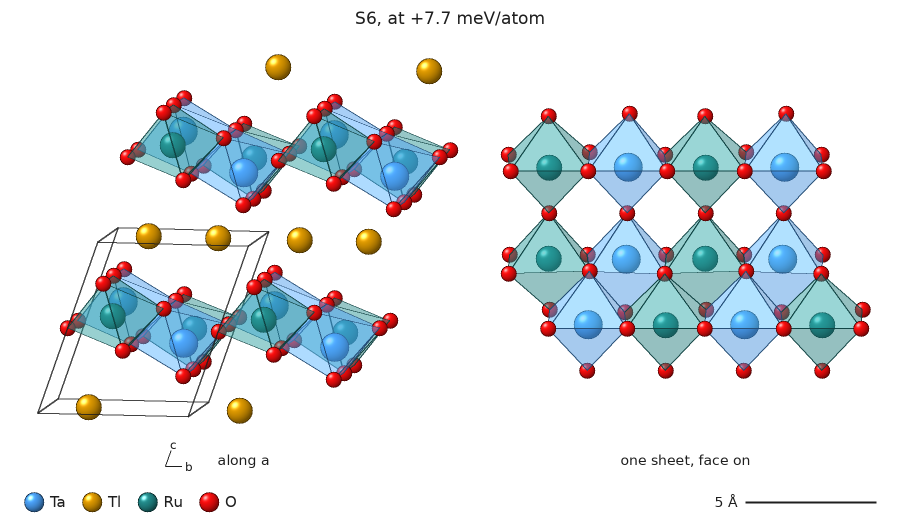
S6, at +7.7 meV/atom, seen along a (left) and as one sheet, face on (right), with its conventional cell outlined. Polyhedra are drawn round Ta and Ru, and the bonds of Tl are left out.

S7, with 64 atoms in the cell that was calculated:
P1; a 6.016, b 12.351, c 13.295, α 98.0, β 97.5, γ 103.9
Ta 0.928 0.419 0.308
Ta 0.522 0.187 0.195
Ta 0.687 0.673 0.815
Ta 0.292 0.440 0.695
Ta 0.414 0.920 0.313
Ta 0.019 0.688 0.194
Ta 0.185 0.173 0.813
Ta 0.778 0.942 0.701
Tl 0.328 0.856 0.020
Tl 0.074 0.621 0.534
Tl 0.077 0.102 0.520
Tl 0.379 0.505 0.989
Tl 0.829 0.359 0.019
Tl 0.629 0.259 0.488
Tl 0.629 0.740 0.475
Tl 0.877 0.001 0.990
Ru 0.419 0.419 0.289
Ru 0.033 0.190 0.219
Ru 0.178 0.668 0.795
Ru 0.794 0.445 0.717
Ru 0.912 0.916 0.291
Ru 0.528 0.692 0.213
Ru 0.673 0.170 0.790
Ru 0.287 0.942 0.720
O 0.719 0.451 0.395
O 0.832 0.251 0.313
O 0.230 0.151 0.111
O 0.103 0.349 0.195
O 0.481 0.056 0.259
O 0.971 0.054 0.257
O 0.615 0.355 0.192
O 0.739 0.159 0.110
O 0.352 0.258 0.310
O 0.216 0.458 0.394
O 0.471 0.696 0.903
O 0.587 0.501 0.813
O 0.000 0.420 0.609
O 0.861 0.606 0.700
O 0.225 0.304 0.749
O 0.736 0.307 0.752
O 0.381 0.612 0.697
O 0.499 0.409 0.609
O 0.110 0.508 0.811
O 0.975 0.700 0.901
O 0.207 0.952 0.399
O 0.325 0.749 0.311
O 0.732 0.660 0.107
O 0.597 0.853 0.198
O 0.969 0.549 0.243
O 0.473 0.554 0.249
O 0.119 0.860 0.196
O 0.235 0.665 0.106
O 0.845 0.754 0.308
O 0.706 0.940 0.399
O 0.968 0.202 0.898
O 0.092 0.005 0.817
O 0.490 0.902 0.614
O 0.354 0.103 0.698
O 0.737 0.811 0.766
O 0.234 0.807 0.760
O 0.874 0.109 0.696
O 0.987 0.909 0.614
O 0.604 0.011 0.813
O 0.476 0.210 0.898
Ta has 6 O at 1.87–2.19 Å; Tl has 5 O at 2.61–2.90 Å; Ru has 6 O at 1.79–2.06 Å.
Volume 14.62 Å³/atom. Energy +8.1 meV/atom.
By those neighbours, the Ta polyhedra share corners and edges with one another and form chains; the Tl polyhedra share edges with one another and form isolated groups; the Ru polyhedra share corners and edges with one another and form chains. All the bonds between cations and anions together form a three-dimensional network.

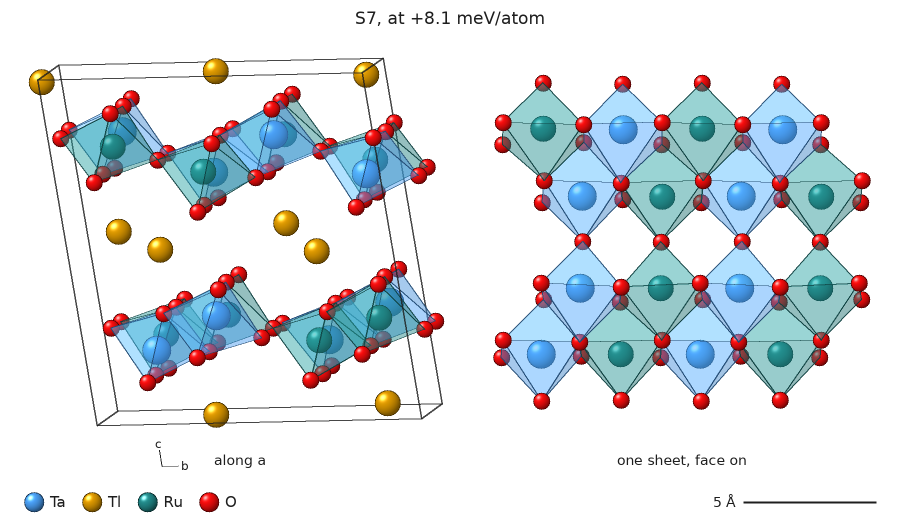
S7, at +8.1 meV/atom, seen along a (left) and as one sheet, face on (right), with its conventional cell outlined. Polyhedra are drawn round Ta and Ru, and the bonds of Tl are left out.

S8, with 64 atoms in the cell that was calculated:
P1; a 6.000, b 6.224, c 26.586, α 90.8, β 93.4, γ 104.3
Ta 0.082 0.645 0.346
Ta 0.233 0.235 0.401
Ta 0.078 0.192 0.095
Ta 0.231 0.781 0.150
Ta 0.081 0.560 0.849
Ta 0.226 0.150 0.903
Ta 0.086 0.100 0.598
Ta 0.237 0.690 0.653
Tl 0.844 0.483 0.507
Tl 0.471 0.397 0.241
Tl 0.840 0.027 0.255
Tl 0.274 0.807 0.005
Tl 0.681 0.493 0.998
Tl 0.474 0.308 0.745
Tl 0.847 0.941 0.758
Tl 0.475 0.852 0.493
Ru 0.735 0.231 0.391
Ru 0.580 0.649 0.357
Ru 0.735 0.774 0.139
Ru 0.580 0.192 0.105
Ru 0.733 0.142 0.895
Ru 0.579 0.563 0.860
Ru 0.739 0.686 0.643
Ru 0.584 0.104 0.608
O 0.323 0.666 0.303
O 0.002 0.306 0.345
O 0.656 0.482 0.123
O 0.313 0.574 0.403
O 0.992 0.214 0.444
O 0.820 0.665 0.304
O 0.488 0.322 0.346
O 0.161 0.486 0.123
O 0.827 0.558 0.402
O 0.495 0.214 0.444
O 0.657 0.940 0.374
O 0.989 0.757 0.193
O 0.157 0.940 0.374
O 0.496 0.760 0.192
O 0.323 0.208 0.052
O 0.004 0.850 0.093
O 0.313 0.117 0.152
O 0.821 0.216 0.053
O 0.488 0.865 0.094
O 0.828 0.101 0.150
O 0.322 0.576 0.806
O 0.998 0.219 0.848
O 0.661 0.395 0.625
O 0.312 0.489 0.906
O 0.992 0.118 0.947
O 0.819 0.579 0.807
O 0.491 0.237 0.849
O 0.161 0.395 0.625
O 0.827 0.472 0.905
O 0.490 0.131 0.946
O 0.655 0.853 0.877
O 0.996 0.670 0.696
O 0.158 0.855 0.875
O 0.499 0.670 0.695
O 0.327 0.121 0.555
O 0.006 0.761 0.596
O 0.317 0.029 0.655
O 0.824 0.121 0.556
O 0.492 0.777 0.598
O 0.831 0.013 0.653
Ta has 6 O at 1.86–2.19 Å; Tl has 4 or 5 O at 2.54–2.96 Å; Ru has 6 O at 1.79–2.06 Å.
Volume 15.00 Å³/atom. Energy +8.7 meV/atom.
By those neighbours, the Ta polyhedra share corners and edges with one another and form chains; the Tl polyhedra share edges with one another and form isolated groups; the Ru polyhedra share corners and edges with one another and form chains. All the bonds between cations and anions together form a three-dimensional network.

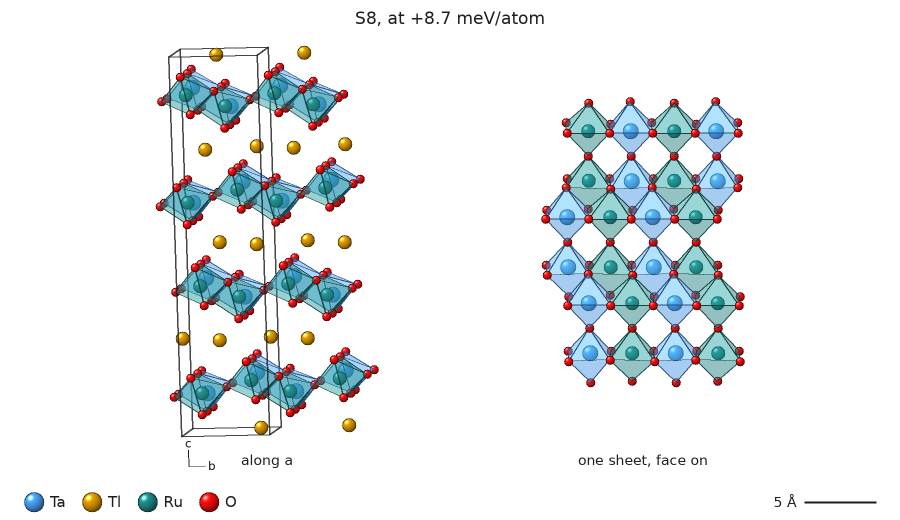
S8, at +8.7 meV/atom, seen along a (left) and as one sheet, face on (right), with its conventional cell outlined. Polyhedra are drawn round Ta and Ru, and the bonds of Tl are left out.

S9, with 32 atoms in the cell that was calculated:
Pmn21; a 3.183, b 7.184, c 16.463, α 90.0, β 90.0, γ 90.0
Ta 2a 0.000 0.665 0.019
Ta 2a 0.000 0.165 0.353
Tl 2a 0.000 0.663 0.350
Tl 2a 0.000 0.166 0.023
Ru 2a 0.500 0.414 0.187
Ru 2a 0.500 0.914 0.185
O 2a 0.500 0.846 0.980
O 2a 0.500 0.347 0.391
O 2a 0.000 0.476 0.117
O 2a 0.000 0.350 0.263
O 2a 0.500 0.665 0.220
O 2a 0.500 0.012 0.366
O 2a 0.000 0.852 0.108
O 2a 0.000 0.979 0.254
O 2a 0.500 0.165 0.144
O 2a 0.000 0.488 0.505
Ta has 7 O at 1.94–2.15 Å; Tl has 9 O at 2.55–2.98 Å; Ru has 6 O at 1.88–2.08 Å.
Volume 11.77 Å³/atom. Energy +8.9 meV/atom.
By those neighbours, the Ta polyhedra share edges with one another and form chains; the Tl polyhedra share edges and faces with one another and form chains; the Ru polyhedra share corners and edges with one another and form sheets. All the bonds between cations and anions together form a three-dimensional network.

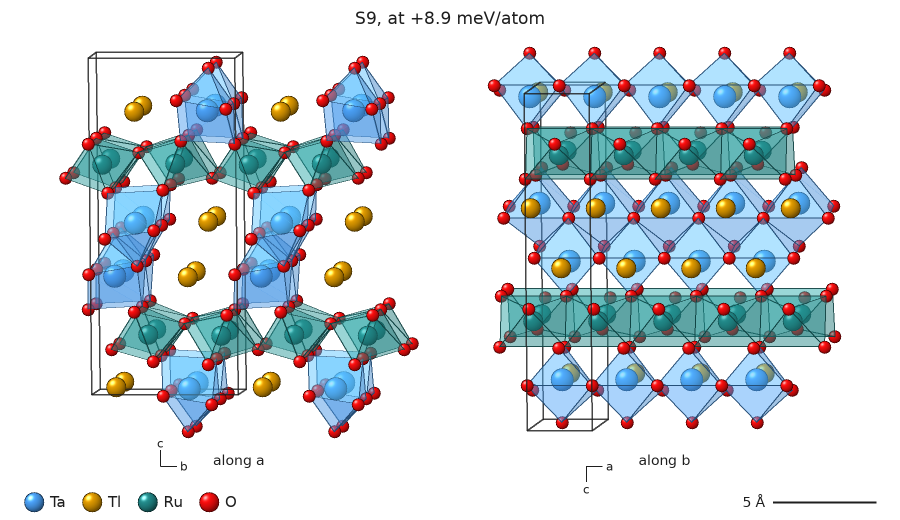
S9, at +8.9 meV/atom, seen along a (left) and along b (right), with its conventional cell outlined. Polyhedra are drawn round Ta and Ru, and the bonds of Tl are left out.

S10, with 64 atoms in the cell that was calculated:
P1; a 7.516, b 9.658, c 13.493, α 80.0, β 76.0, γ 88.0
Ta 0.935 0.735 0.308
Ta 0.095 0.249 0.200
Ta 0.094 0.229 0.693
Ta 0.181 0.484 0.810
Ta 0.685 0.001 0.295
Ta 0.349 0.978 0.191
Ta 0.594 0.729 0.693
Ta 0.681 0.984 0.811
Tl 0.739 0.421 0.491
Tl 0.508 0.657 0.994
Tl 0.032 0.778 0.018
Tl 0.282 0.554 0.512
Tl 0.234 0.940 0.485
Tl 0.000 0.146 0.980
Tl 0.562 0.300 0.003
Tl 0.779 0.063 0.525
Ru 0.199 0.497 0.289
Ru 0.838 0.479 0.211
Ru 0.942 0.741 0.786
Ru 0.835 0.473 0.715
Ru 0.449 0.246 0.289
Ru 0.586 0.731 0.213
Ru 0.443 0.241 0.786
Ru 0.334 0.972 0.716
O 0.742 0.623 0.115
O 0.044 0.613 0.195
O 0.639 0.357 0.750
O 0.718 0.610 0.312
O 0.035 0.603 0.399
O 0.995 0.367 0.103
O 0.321 0.367 0.189
O 0.888 0.106 0.751
O 0.987 0.364 0.310
O 0.298 0.358 0.383
O 0.390 0.616 0.249
O 0.287 0.347 0.896
O 0.137 0.862 0.246
O 0.036 0.602 0.893
O 0.991 0.366 0.605
O 0.301 0.362 0.691
O 0.974 0.350 0.812
O 0.737 0.611 0.608
O 0.052 0.596 0.694
O 0.725 0.617 0.807
O 0.248 0.128 0.106
O 0.571 0.107 0.184
O 0.138 0.856 0.751
O 0.241 0.118 0.301
O 0.541 0.098 0.397
O 0.489 0.867 0.101
O 0.798 0.855 0.198
O 0.387 0.607 0.751
O 0.462 0.874 0.307
O 0.787 0.859 0.391
O 0.898 0.115 0.251
O 0.786 0.845 0.897
O 0.645 0.361 0.250
O 0.540 0.104 0.894
O 0.492 0.868 0.606
O 0.801 0.863 0.691
O 0.475 0.851 0.812
O 0.239 0.112 0.609
O 0.552 0.096 0.695
O 0.225 0.117 0.808
Ta has 6 O at 1.86–2.17 Å; Tl has 5 O at 2.56–2.91 Å; Ru has 6 O at 1.78–2.14 Å.
Volume 14.62 Å³/atom. Energy +9.2 meV/atom.
By those neighbours, the Ta polyhedra share corners and edges with one another and form chains; the Tl polyhedra share edges with one another and form isolated groups; the Ru polyhedra share corners and edges with one another and form chains. All the bonds between cations and anions together form a three-dimensional network.

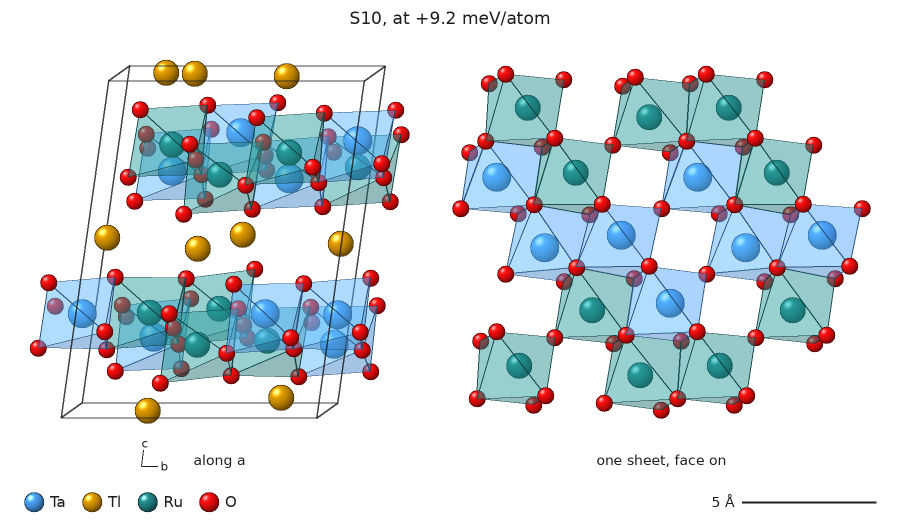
S10, at +9.2 meV/atom, seen along a (left) and as one sheet, face on (right), with its conventional cell outlined. Polyhedra are drawn round Ta and Ru, and the bonds of Tl are left out.

S11, with 64 atoms in the cell that was calculated:
P1; a 7.512, b 8.908, c 14.627, α 72.5, β 88.6, γ 86.3
Ta 0.669 0.140 0.515
Ta 0.316 0.870 0.485
Ta 0.183 0.886 0.268
Ta 0.832 0.615 0.236
Ta 0.935 0.465 0.908
Ta 0.685 0.632 0.024
Ta 0.342 0.362 0.983
Ta 0.180 0.367 0.763
Tl 0.722 0.756 0.709
Tl 0.282 0.268 0.295
Tl 0.216 0.486 0.453
Tl 0.774 0.024 0.047
Tl 0.727 0.231 0.210
Tl 0.259 0.775 0.791
Tl 0.220 0.976 0.961
Tl 0.778 0.530 0.544
Ru 0.927 0.980 0.406
Ru 0.058 0.028 0.595
Ru 0.436 0.726 0.158
Ru 0.574 0.774 0.345
Ru 0.088 0.517 0.096
Ru 0.414 0.236 0.647
Ru 0.573 0.248 0.835
Ru 0.789 0.142 0.727
O 0.033 0.063 0.270
O 0.870 0.206 0.586
O 0.213 0.823 0.607
O 0.857 0.939 0.546
O 0.493 0.006 0.500
O 0.237 0.132 0.620
O 0.117 0.799 0.418
O 0.953 0.958 0.723
O 0.130 0.069 0.451
O 0.777 0.185 0.393
O 0.537 0.810 0.021
O 0.384 0.955 0.333
O 0.728 0.570 0.358
O 0.371 0.684 0.299
O 0.008 0.749 0.251
O 0.750 0.878 0.375
O 0.627 0.544 0.171
O 0.469 0.695 0.479
O 0.642 0.814 0.203
O 0.286 0.929 0.145
O 0.043 0.553 0.781
O 0.895 0.697 0.084
O 0.239 0.313 0.106
O 0.882 0.427 0.050
O 0.521 0.489 0.005
O 0.261 0.621 0.128
O 0.122 0.291 0.924
O 0.978 0.437 0.231
O 0.160 0.558 0.957
O 0.794 0.668 0.901
O 0.523 0.322 0.513
O 0.394 0.429 0.833
O 0.720 0.058 0.856
O 0.354 0.172 0.790
O 0.991 0.257 0.750
O 0.760 0.359 0.877
O 0.600 0.057 0.665
O 0.481 0.179 0.975
O 0.617 0.334 0.695
O 0.264 0.442 0.636
Ta has 6 O at 1.81–2.29 Å; Tl has 5 O at 2.59–3.06 Å; Ru has 6 O at 1.78–2.10 Å; Ru–Ru contacts of 2.57 Å.
Volume 14.56 Å³/atom. Energy +9.2 meV/atom.
By those neighbours, the Ta polyhedra share corners and edges with one another and form chains; the Tl polyhedra share edges with one another and form isolated groups; the Ru polyhedra share corners and edges with one another and form chains. All the bonds between cations and anions together form a three-dimensional network.

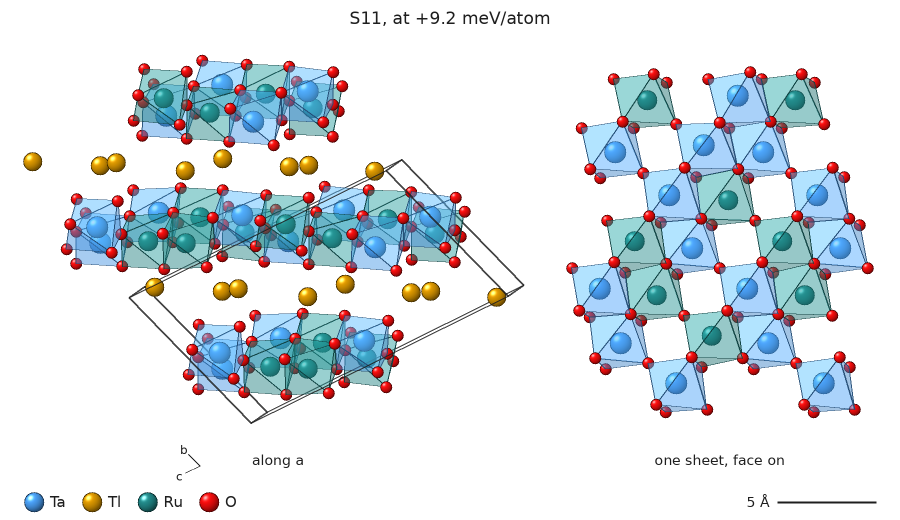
S11, at +9.2 meV/atom, seen along a (left) and as one sheet, face on (right), with its conventional cell outlined. Polyhedra are drawn round Ta and Ru, and the bonds of Tl are left out.

S12, with 32 atoms in the cell that was calculated:
P1; a 6.005, b 6.221, c 13.208, α 88.2, β 85.8, γ 75.7
Ta 0.802 0.326 0.309
Ta 0.956 0.748 0.196
Ta 0.800 0.915 0.803
Ta 0.946 0.335 0.694
Tl 0.565 0.517 0.987
Tl 0.996 0.697 0.489
Tl 0.403 0.008 0.504
Tl 0.192 0.149 0.013
Ru 0.460 0.753 0.219
Ru 0.303 0.328 0.288
Ru 0.452 0.341 0.711
Ru 0.298 0.914 0.782
O 0.046 0.303 0.395
O 0.728 0.668 0.313
O 0.373 0.627 0.747
O 0.037 0.412 0.195
O 0.714 0.780 0.111
O 0.544 0.295 0.393
O 0.212 0.654 0.310
O 0.876 0.625 0.751
O 0.552 0.428 0.198
O 0.222 0.776 0.114
O 0.380 0.041 0.253
O 0.711 0.376 0.606
O 0.885 0.038 0.253
O 0.209 0.363 0.608
O 0.039 0.891 0.890
O 0.716 0.256 0.806
O 0.031 0.997 0.688
O 0.537 0.888 0.888
O 0.209 0.238 0.803
O 0.546 0.013 0.691
Ta has 6 O at 1.86–2.19 Å; Tl has 4 or 5 O at 2.54–2.95 Å; Ru has 6 O at 1.79–2.06 Å.
Volume 14.90 Å³/atom. Energy +9.6 meV/atom.
By those neighbours, the Ta polyhedra share corners and edges with one another and form chains; the Tl polyhedra share edges with one another and form isolated groups; the Ru polyhedra share corners and edges with one another and form chains. All the bonds between cations and anions together form a three-dimensional network.

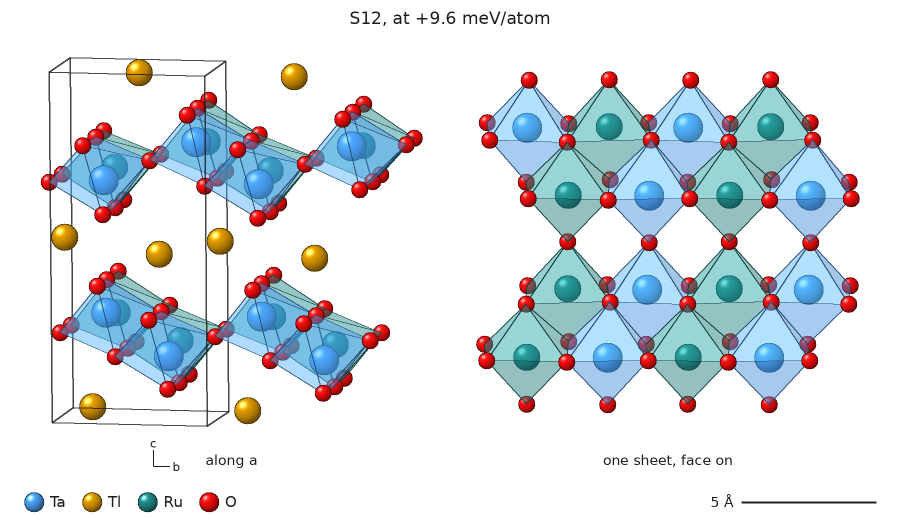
S12, at +9.6 meV/atom, seen along a (left) and as one sheet, face on (right), with its conventional cell outlined. Polyhedra are drawn round Ta and Ru, and the bonds of Tl are left out.

S13, with 32 atoms in the cell that was calculated:
P-1; a 6.209, b 6.631, c 12.102, α 89.5, β 75.8, γ 72.2
Ta 2i 0.178 0.107 0.672
Ta 2i 0.844 0.879 0.589
Tl 2i 0.310 0.520 0.919
Tl 2i 0.575 0.471 0.637
Ru 2i 0.186 0.084 0.165
Ru 2i 0.814 0.929 0.087
O 2i 0.147 0.293 0.793
O 2i 0.842 0.116 0.953
O 2i 0.500 0.992 0.879
O 2i 0.159 0.877 0.784
O 2i 0.875 0.723 0.958
O 2i 0.152 0.306 0.295
O 2i 0.830 0.118 0.458
O 2i 0.495 0.998 0.376
O 2i 0.172 0.882 0.298
O 2i 0.869 0.709 0.454
Ta has 6 O at 1.86–2.23 Å; Tl has 3 or 5 O at 2.53–2.97 Å; Ru has 6 O at 1.79–2.10 Å.
Volume 14.33 Å³/atom. Energy +10.2 meV/atom.
By those neighbours, the Ta polyhedra share corners and edges with one another and form chains; the Tl polyhedra share edges with one another and form isolated groups; the Ru polyhedra share corners and edges with one another and form chains. All the bonds between cations and anions together form a three-dimensional network.

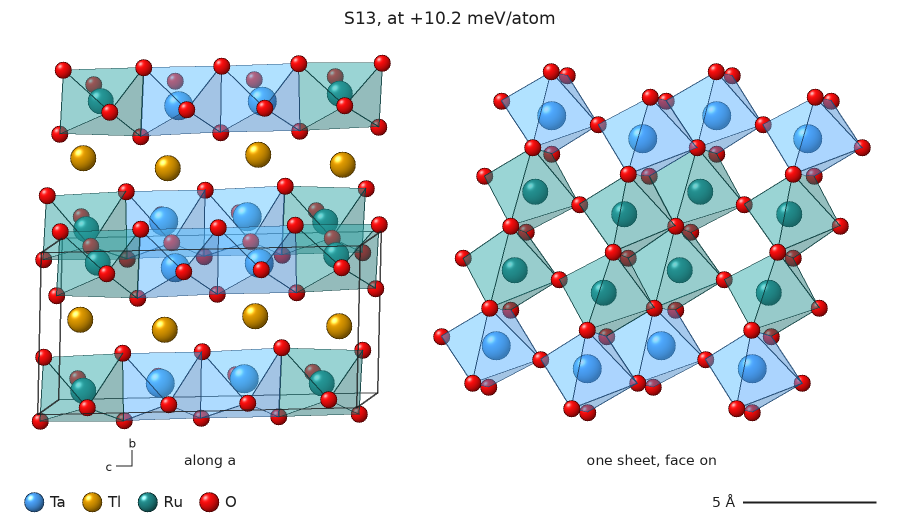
S13, at +10.2 meV/atom, seen along a (left) and as one sheet, face on (right), with its conventional cell outlined. Polyhedra are drawn round Ta and Ru, and the bonds of Tl are left out.

S14, with 64 atoms in the cell that was calculated:
P1; a 7.738, b 11.226, c 11.928, α 66.8, β 79.7, γ 80.2
Ta 0.014 0.362 0.987
Ta 0.969 0.651 0.509
Ta 0.531 0.859 0.979
Ta 0.460 0.148 0.517
Ta 0.018 0.360 0.484
Ta 0.552 0.869 0.229
Ta 0.521 0.859 0.495
Ta 0.454 0.149 0.015
Tl 0.378 0.578 0.867
Tl 0.589 0.435 0.656
Tl 0.896 0.080 0.858
Tl 0.081 0.926 0.660
Tl 0.405 0.553 0.369
Tl 0.575 0.431 0.141
Tl 0.898 0.069 0.363
Tl 0.082 0.940 0.141
Ru 0.050 0.379 0.726
Ru 0.932 0.637 0.776
Ru 0.548 0.874 0.730
Ru 0.429 0.136 0.773
Ru 0.048 0.363 0.232
Ru 0.958 0.626 0.256
Ru 0.954 0.630 0.037
Ru 0.431 0.131 0.275
O 0.913 0.296 0.649
O 0.849 0.533 0.955
O 0.061 0.723 0.600
O 0.122 0.487 0.809
O 0.743 0.754 0.501
O 0.740 0.754 0.753
O 0.139 0.483 0.547
O 0.056 0.708 0.861
O 0.862 0.527 0.687
O 0.913 0.294 0.896
O 0.411 0.785 0.657
O 0.349 0.029 0.191
O 0.560 0.222 0.602
O 0.625 0.987 0.809
O 0.240 0.253 0.502
O 0.239 0.256 0.751
O 0.636 0.979 0.550
O 0.347 0.028 0.952
O 0.357 0.023 0.694
O 0.417 0.785 0.899
O 0.907 0.287 0.151
O 0.861 0.532 0.437
O 0.074 0.721 0.098
O 0.140 0.470 0.306
O 0.740 0.755 0.005
O 0.751 0.756 0.242
O 0.134 0.474 0.059
O 0.072 0.715 0.343
O 0.849 0.511 0.203
O 0.916 0.279 0.405
O 0.417 0.798 0.150
O 0.347 0.023 0.454
O 0.566 0.219 0.850
O 0.623 0.983 0.307
O 0.236 0.258 0.998
O 0.239 0.247 0.254
O 0.633 0.983 0.054
O 0.566 0.215 0.352
O 0.557 0.221 0.103
O 0.430 0.788 0.398
Ta has 6 O at 1.80–2.24 Å; Tl has 5 O at 2.58–3.01 Å; Ru has 6 O at 1.78–2.10 Å; Ru–Ru contacts of 2.60 Å.
Volume 14.55 Å³/atom. Energy +10.7 meV/atom.
By those neighbours, the Ta polyhedra share corners and edges with one another and form chains; the Tl polyhedra share edges with one another and form isolated groups; the Ru polyhedra share corners and edges with one another and form chains. All the bonds between cations and anions together form a three-dimensional network.

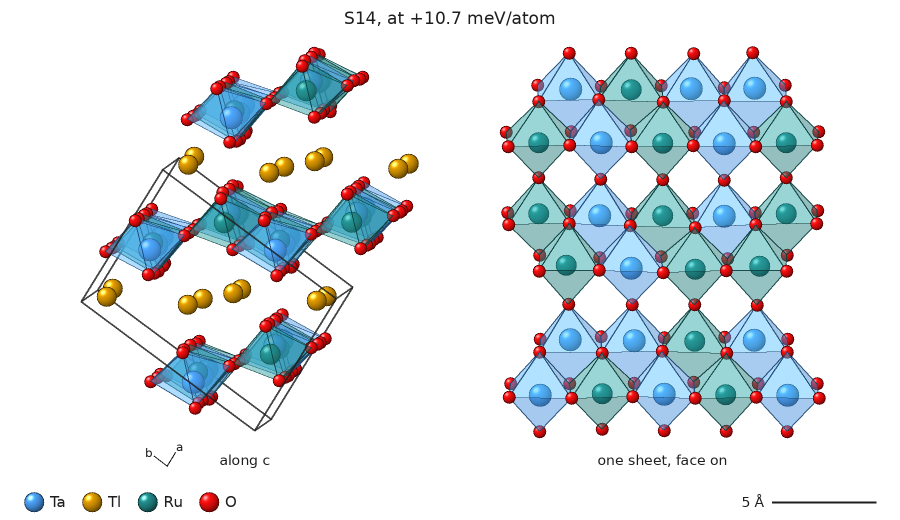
S14, at +10.7 meV/atom, seen along c (left) and as one sheet, face on (right), with its conventional cell outlined. Polyhedra are drawn round Ta and Ru, and the bonds of Tl are left out.

S15, with 64 atoms in the cell that was calculated:
P1; a 6.008, b 6.220, c 26.301, α 86.4, β 85.5, γ 75.7
Ta 0.179 0.764 0.151
Ta 0.325 0.192 0.096
Ta 0.180 0.139 0.405
Ta 0.334 0.568 0.349
Ta 0.185 0.694 0.653
Ta 0.324 0.120 0.599
Ta 0.178 0.216 0.903
Ta 0.333 0.646 0.846
Tl 0.784 0.881 0.000
Tl 0.942 0.353 0.243
Tl 0.571 0.982 0.257
Tl 0.376 0.496 0.496
Tl 0.783 0.807 0.504
Tl 0.118 0.306 0.753
Tl 0.713 0.991 0.750
Tl 0.377 0.570 0.994
Ru 0.831 0.196 0.104
Ru 0.677 0.765 0.140
Ru 0.838 0.572 0.360
Ru 0.682 0.142 0.395
Ru 0.831 0.123 0.607
Ru 0.678 0.690 0.644
Ru 0.834 0.646 0.858
Ru 0.677 0.217 0.892
O 0.419 0.734 0.194
O 0.096 0.104 0.152
O 0.759 0.858 0.377
O 0.410 0.853 0.093
O 0.588 0.225 0.052
O 0.917 0.731 0.193
O 0.589 0.087 0.151
O 0.264 0.854 0.377
O 0.925 0.870 0.094
O 0.090 0.238 0.051
O 0.753 0.480 0.123
O 0.599 0.602 0.307
O 0.256 0.477 0.124
O 0.092 0.606 0.305
O 0.424 0.109 0.449
O 0.106 0.480 0.407
O 0.415 0.232 0.348
O 0.922 0.102 0.447
O 0.590 0.467 0.406
O 0.930 0.248 0.349
O 0.419 0.655 0.697
O 0.095 0.033 0.656
O 0.755 0.931 0.875
O 0.412 0.781 0.596
O 0.588 0.152 0.555
O 0.921 0.659 0.696
O 0.588 0.015 0.654
O 0.256 0.931 0.875
O 0.922 0.799 0.597
O 0.090 0.163 0.554
O 0.754 0.407 0.626
O 0.595 0.681 0.805
O 0.255 0.406 0.626
O 0.088 0.682 0.803
O 0.422 0.182 0.946
O 0.103 0.555 0.905
O 0.408 0.308 0.844
O 0.917 0.180 0.944
O 0.585 0.541 0.903
O 0.926 0.322 0.846
Ta has 6 O at 1.86–2.19 Å; Tl has 4 or 5 O at 2.54–3.08 Å; Ru has 6 O at 1.79–2.06 Å.
Volume 14.82 Å³/atom. Energy +10.8 meV/atom.
By those neighbours, the Ta polyhedra share corners and edges with one another and form chains; the Tl polyhedra share edges with one another and form isolated groups; the Ru polyhedra share corners and edges with one another and form chains. All the bonds between cations and anions together form a three-dimensional network.

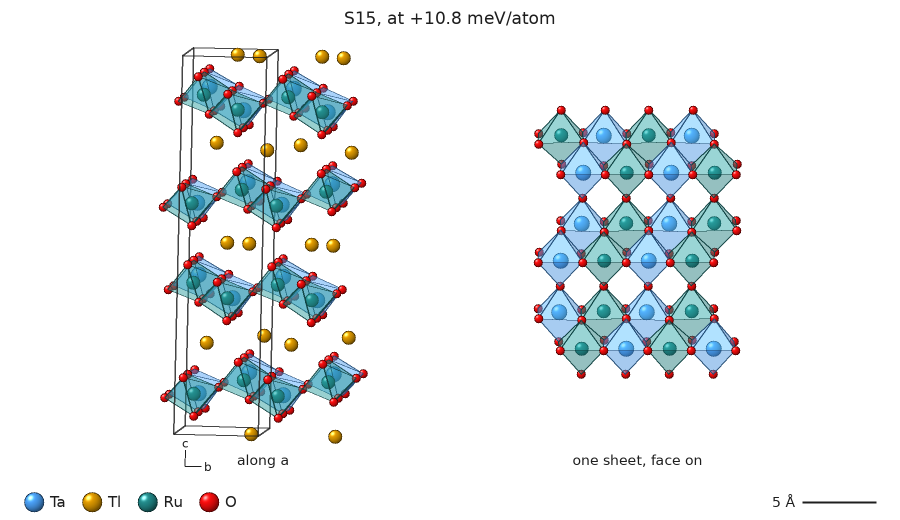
S15, at +10.8 meV/atom, seen along a (left) and as one sheet, face on (right), with its conventional cell outlined. Polyhedra are drawn round Ta and Ru, and the bonds of Tl are left out.

S16, with 16 atoms in the cell that was calculated:
P1; a 6.011, b 6.218, c 6.996, α 68.9, β 88.2, γ 75.6
Ta 0.037 0.705 0.119
Ta 0.890 0.382 0.895
Tl 0.822 0.185 0.491
Tl 0.419 0.863 0.505
Ru 0.381 0.357 0.934
Ru 0.536 0.721 0.075
O 0.792 0.652 0.293
O 0.114 0.359 0.127
O 0.460 0.040 0.004
O 0.803 0.723 0.886
O 0.126 0.419 0.717
O 0.295 0.661 0.287
O 0.625 0.378 0.120
O 0.954 0.042 0.009
O 0.287 0.703 0.892
O 0.624 0.428 0.725
Ta has 6 O at 1.85–2.20 Å; Tl has 4 O at 2.52–3.07 Å; Ru has 6 O at 1.79–2.07 Å.
Volume 14.74 Å³/atom. Energy +11.8 meV/atom.
By those neighbours, the Ta polyhedra share corners and edges with one another and form chains; the Tl polyhedra share edges with one another and form isolated groups; the Ru polyhedra share corners and edges with one another and form chains. All the bonds between cations and anions together form a three-dimensional network.

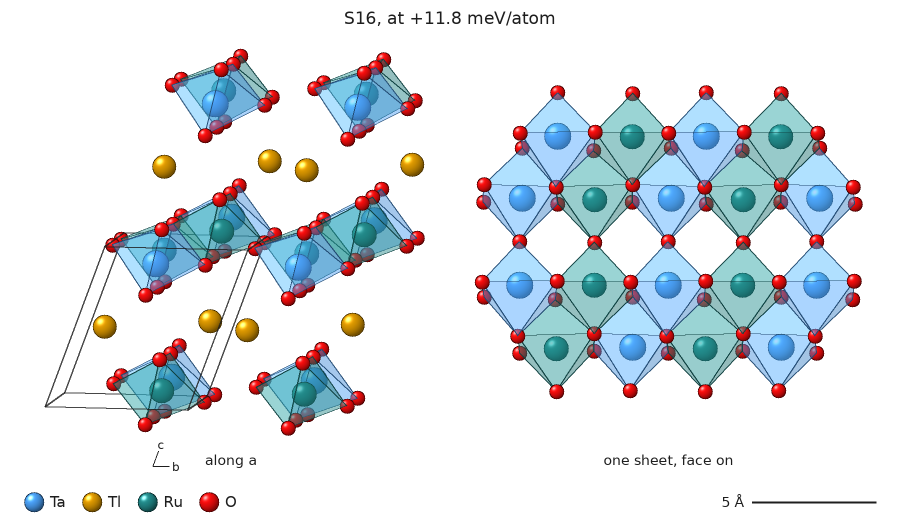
S16, at +11.8 meV/atom, seen along a (left) and as one sheet, face on (right), with its conventional cell outlined. Polyhedra are drawn round Ta and Ru, and the bonds of Tl are left out.

S17, with 32 atoms in the cell that was calculated:
P1; a 6.011, b 6.218, c 13.115, α 84.8, β 85.0, γ 75.7
Ta 0.180 0.718 0.304
Ta 0.320 0.151 0.195
Ta 0.176 0.184 0.808
Ta 0.332 0.620 0.692
Tl 0.777 0.843 0.005
Tl 0.097 0.309 0.501
Tl 0.693 0.988 0.503
Tl 0.369 0.536 0.987
Ru 0.826 0.153 0.213
Ru 0.673 0.716 0.286
Ru 0.833 0.620 0.717
Ru 0.676 0.187 0.785
O 0.413 0.677 0.393
O 0.090 0.057 0.309
O 0.754 0.904 0.751
O 0.407 0.812 0.189
O 0.584 0.187 0.108
O 0.915 0.677 0.390
O 0.583 0.039 0.306
O 0.257 0.902 0.751
O 0.918 0.829 0.192
O 0.086 0.199 0.106
O 0.749 0.434 0.249
O 0.595 0.660 0.611
O 0.252 0.433 0.251
O 0.087 0.663 0.607
O 0.420 0.148 0.895
O 0.102 0.524 0.811
O 0.408 0.283 0.690
O 0.916 0.143 0.890
O 0.584 0.510 0.807
O 0.925 0.297 0.694
Ta has 6 O at 1.86–2.19 Å; Tl has 4 O at 2.53–3.09 Å (uncounted ones from 3.16); Ru has 6 O at 1.79–2.06 Å.
Volume 14.75 Å³/atom. Energy +11.9 meV/atom.
By those neighbours, the Ta polyhedra share corners and edges with one another and form chains; the Tl polyhedra share edges with one another and form isolated groups; the Ru polyhedra share corners and edges with one another and form chains. All the bonds between cations and anions together form a three-dimensional network.

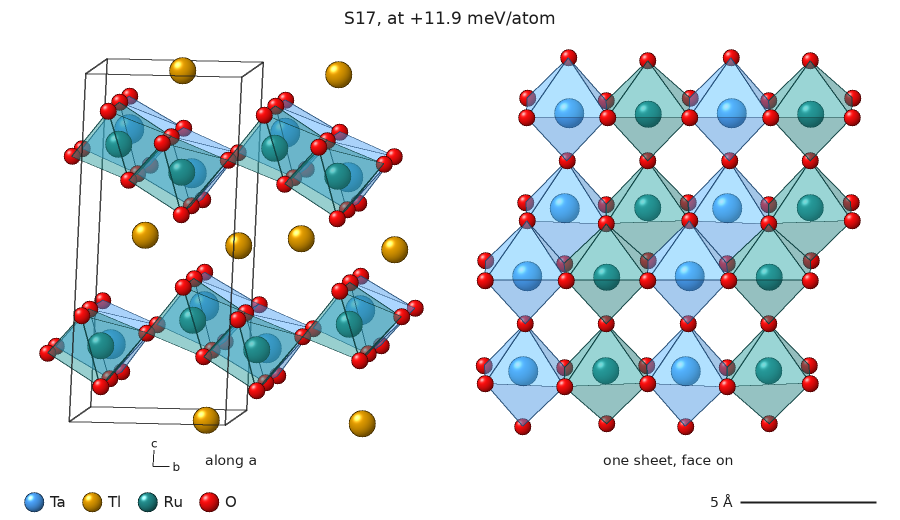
S17, at +11.9 meV/atom, seen along a (left) and as one sheet, face on (right), with its conventional cell outlined. Polyhedra are drawn round Ta and Ru, and the bonds of Tl are left out.

S18, with 64 atoms in the cell that was calculated:
P1; a 6.253, b 11.921, c 13.663, α 107.3, β 95.3, γ 104.0
Ta 0.899 0.676 0.031
Ta 0.933 0.943 0.058
Ta 0.943 0.465 0.442
Ta 0.408 0.437 0.558
Ta 0.893 0.425 0.055
Ta 0.943 0.964 0.442
Ta 0.407 0.935 0.558
Ta 0.426 0.465 0.937
Tl 0.293 0.816 0.268
Tl 0.584 0.097 0.236
Tl 0.773 0.305 0.763
Tl 0.056 0.587 0.734
Tl 0.279 0.306 0.265
Tl 0.569 0.589 0.234
Tl 0.792 0.817 0.761
Tl 0.086 0.094 0.739
Ru 0.951 0.223 0.466
Ru 0.401 0.177 0.535
Ru 0.465 0.737 0.955
Ru 0.470 0.954 0.954
Ru 0.902 0.175 0.035
Ru 0.950 0.722 0.464
Ru 0.402 0.677 0.534
Ru 0.445 0.212 0.961
O 0.966 0.104 0.150
O 0.581 0.897 0.068
O 0.882 0.053 0.356
O 0.268 0.259 0.443
O 0.194 0.952 0.009
O 0.676 0.200 0.500
O 0.280 0.498 0.438
O 0.890 0.300 0.355
O 0.961 0.839 0.140
O 0.558 0.642 0.045
O 0.466 0.601 0.646
O 0.071 0.402 0.562
O 0.372 0.556 0.852
O 0.790 0.766 0.941
O 0.676 0.450 0.500
O 0.169 0.702 0.991
O 0.795 0.994 0.940
O 0.384 0.798 0.847
O 0.084 0.141 0.558
O 0.470 0.347 0.644
O 0.952 0.596 0.136
O 0.564 0.400 0.055
O 0.879 0.552 0.354
O 0.268 0.758 0.442
O 0.157 0.442 0.993
O 0.676 0.699 0.499
O 0.280 0.998 0.438
O 0.888 0.800 0.353
O 0.581 0.131 0.052
O 0.965 0.346 0.147
O 0.463 0.099 0.646
O 0.071 0.900 0.561
O 0.391 0.049 0.868
O 0.766 0.255 0.940
O 0.674 0.949 0.499
O 0.179 0.198 0.002
O 0.769 0.502 0.935
O 0.383 0.298 0.854
O 0.084 0.641 0.556
O 0.472 0.847 0.643
Ta has 6 O at 1.80–2.27 Å; Tl has 5 O at 2.60–2.92 Å; Ru has 6 O at 1.79–2.12 Å; Ru–Ru contacts of 2.59 Å.
Volume 14.51 Å³/atom. Energy +11.9 meV/atom.

S19, with 32 atoms in the cell that was calculated:
P-1; a 6.011, b 7.609, c 10.742, α 96.5, β 99.1, γ 100.6
Ta 2i 0.921 0.780 0.384
Ta 2i 0.069 0.727 0.107
Tl 2i 0.524 0.163 0.171
Tl 2i 0.126 0.345 0.317
Ru 2i 0.575 0.694 0.121
Ru 2i 0.421 0.807 0.377
O 2i 0.158 0.666 0.450
O 2i 0.328 0.616 0.225
O 2i 0.827 0.828 0.036
O 2i 0.667 0.889 0.271
O 1c 0.000 0.500 0.000
O 1e 0.500 0.500 0.000
O 2i 0.157 0.901 0.275
O 2i 0.338 0.833 0.046
O 2i 0.844 0.604 0.217
O 2i 0.664 0.675 0.451
O 1f 0.500 0.000 0.500
O 1b 0.000 0.000 0.500
Ta has 6 O at 1.87–2.20 Å; Tl has 4 O at 2.58–3.01 Å; Ru has 6 O at 1.79–2.07 Å.
Volume 14.73 Å³/atom. Energy +12.0 meV/atom.

S20, with 16 atoms in the cell that was calculated:
Cm; a 17.064, b 3.182, c 7.187, α 90.0, β 105.8, γ 90.0
Ta 2a 0.230 0.000 0.547
Ta 2a 0.396 0.500 0.828
Tl 2a 0.227 0.000 0.046
Tl 2a 0.399 0.500 0.332
Ru 2a 0.063 0.500 0.688
Ru 2a 0.063 0.500 0.188
O 2a 0.140 0.000 0.678
O 2a 0.381 0.000 0.971
O 2a 0.247 0.500 0.406
O 2a 0.489 0.500 0.702
O 2a 0.494 0.500 0.075
O 2a 0.134 0.000 0.299
O 2a 0.360 0.000 0.622
O 2a 0.268 0.500 0.753
O 2a 0.106 0.500 0.965
O 2a 0.029 0.500 0.416
Ta has 7 O at 1.95–2.15 Å; Tl has 9 O at 2.55–2.99 Å; Ru has 6 O at 1.88–2.07 Å.
Volume 11.73 Å³/atom. Energy +12.8 meV/atom.
By those neighbours, the Ta polyhedra share edges with one another and form chains; the Tl polyhedra share edges and faces with one another and form chains; the Ru polyhedra share corners and edges with one another and form sheets. All the bonds between cations and anions together form a three-dimensional network.

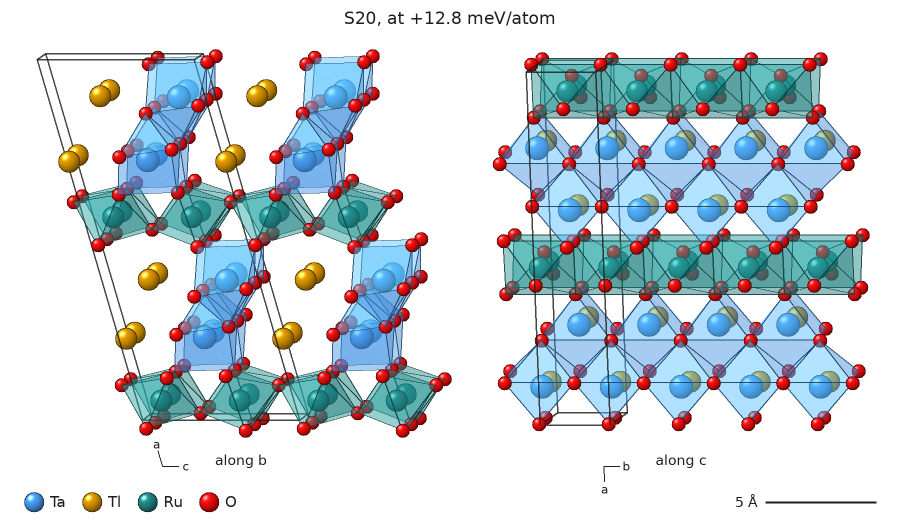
S20, at +12.8 meV/atom, seen along b (left) and along c (right), with its conventional cell outlined. Polyhedra are drawn round Ta and Ru, and the bonds of Tl are left out.

S57, with 16 atoms in the cell that was calculated:
P-1; a 5.655, b 5.673, c 7.948, α 100.7, β 91.4, γ 118.6
Ta 2i 0.442 0.887 0.680
Tl 2i 0.180 0.379 0.108
Ru 2i 0.866 0.840 0.361
O 2i 0.507 0.777 0.444
O 2i 0.973 0.227 0.444
O 2i 0.699 0.442 0.244
O 2i 0.318 0.103 0.834
O 2i 0.191 0.934 0.235
Ta has 6 O at 1.86–2.26 Å; Tl has 11 O at 2.79–3.13 Å; Ru has 6 O at 1.95–2.04 Å; Ru–Ru contacts of 2.49 Å.
Volume 13.62 Å³/atom. Energy +17.9 meV/atom.
By those neighbours, the Ta polyhedra share edges with one another and form isolated groups; the Tl polyhedra share corners and faces with one another and form sheets; the Ru polyhedra share edges with one another and form isolated groups. All the bonds between cations and anions together form a three-dimensional network.

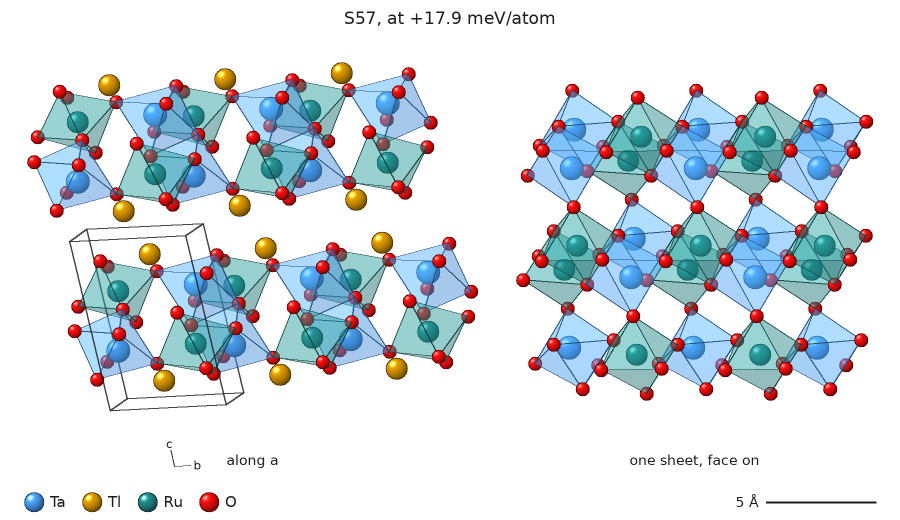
S57, at +17.9 meV/atom, seen along a (left) and as one sheet, face on (right), with its conventional cell outlined. Polyhedra are drawn round Ta and Ru, and the bonds of Tl are left out.

S69, with 32 atoms in the cell that was calculated:
C2/m; a 14.806, b 3.993, c 14.925, α 90.0, β 102.5, γ 90.0
Ta 4i 0.502 0.000 0.394
Ta 4i 0.838 0.500 0.782
Tl 4i 0.759 0.000 0.583
Tl 4i 0.832 0.500 0.053
Ru 4i 0.627 0.500 0.738
Ru 4i 0.977 0.000 0.897
O 4i 0.912 0.500 0.682
O 4i 0.855 0.000 0.794
O 4i 0.976 0.000 0.380
O 4i 0.546 0.500 0.811
O 4i 0.915 0.500 0.491
O 4i 0.732 0.500 0.675
O 4i 0.740 0.500 0.845
O 4i 0.617 0.000 0.709
O 4i 0.951 0.500 0.884
O 4i 0.914 0.000 0.997
Ta has 6 O at 1.88–2.13 Å; Tl has 3 or 4 O at 2.50–2.85 Å; Ru has 6 O at 1.79–2.10 Å.
Volume 13.46 Å³/atom. Energy +18.7 meV/atom.
By those neighbours, the Ta polyhedra share corners and edges with one another and form chains; the Tl polyhedra share corners and edges with one another and form chains; the Ru polyhedra share corners and edges with one another and form chains. All the bonds between cations and anions together form a three-dimensional network.

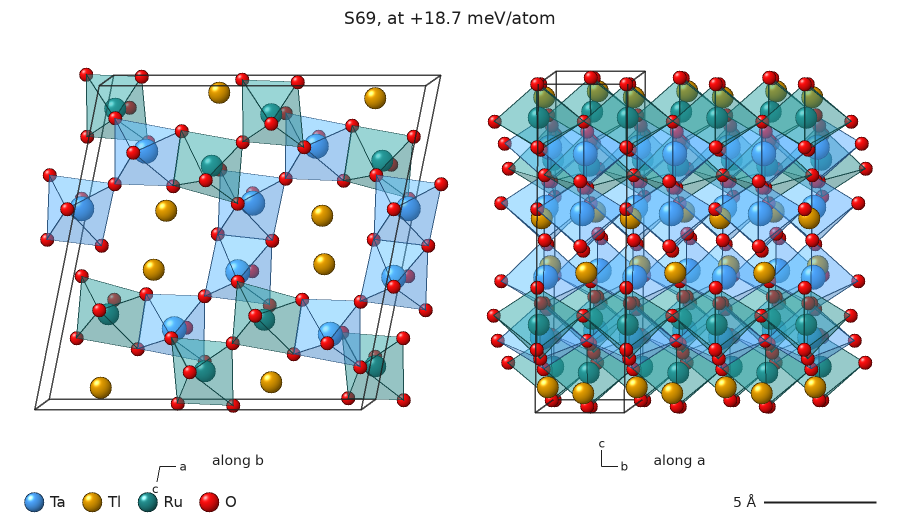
S69, at +18.7 meV/atom, seen along b (left) and along a (right), with its conventional cell outlined. Polyhedra are drawn round Ta and Ru, and the bonds of Tl are left out.

The lowest state's formation energy from the elements is -1.795 eV per atom. It lies at +104.4 meV/atom against the lowest mixture of the competing phases that were tried. At 0 K in this potential, TaTlRuO5 is unstable against decomposition into RuO2 and TaTlO3. In this potential, at 100, 200, 300, 450, 600, 750 and 900 K TaTlRuO5 is unstable, and would split into RuO2 and TaTlO3.
